# The orderings of K2Na2Ca10Ag3HgCl28 on framework F3

The nominal charges in K2Na2Ca10Ag3HgCl28 are K +1, Na +1, Ca +2, Ag +1, Hg +1 and Cl -1. This lists ways in which its elements can be arranged on one framework, each relaxed, atoms and cell together. These energies come from a learned interatomic potential, not from DFT, and are for static structures at zero pressure.

Framework F3 was taken from state S48. In its cell of 46 atoms, Na, K, Ag and Hg share sites, which gives 1680 arrangements. With the shared sites taken as alike it has space group P1, and 1 symmetry operations map the cell on itself. Symmetry leaves 1680 distinct ones, and all were relaxed. In 1012 the atoms left the framework as they relaxed.

The mean cell, in Å and degrees: a 6.667, b 7.394, c 24.826, α 86.6, β 89.8, γ 89.4
Its other atoms, in fractional coordinates:
Ca 0.553 0.657 0.426
Ca 0.035 0.804 0.137
Ca 0.544 0.313 0.137
Ca 0.550 0.385 0.866
Ca 0.038 0.883 0.865
Ca 0.539 0.092 0.729
Ca 0.044 0.592 0.725
Ca 0.500 0.887 0.255
Ca 0.533 0.018 0.998
Ca 0.048 0.519 0.998
Cl 0.234 0.851 0.458
Cl 0.394 0.365 0.481
Cl 0.876 0.224 0.543
Cl 0.716 0.751 0.520
Cl 0.288 0.618 0.911
Cl 0.297 0.118 0.910
Cl 0.739 0.021 0.094
Cl 0.851 0.516 0.095
Cl 0.360 0.185 0.634
Cl 0.208 0.679 0.627
Cl 0.871 0.466 0.395
Cl 0.683 0.961 0.371
Cl 0.743 0.098 0.823
Cl 0.841 0.601 0.822
Cl 0.339 0.589 0.183
Cl 0.262 0.068 0.173
Cl 0.250 0.795 0.044
Cl 0.336 0.302 0.043
Cl 0.781 0.289 0.955
Cl 0.802 0.789 0.954
Cl 0.227 0.885 0.767
Cl 0.348 0.385 0.770
Cl 0.709 0.199 0.232
Cl 0.856 0.714 0.235
Cl 0.204 0.083 0.305
Cl 0.387 0.605 0.327
Cl 0.840 0.312 0.689
Cl 0.734 0.812 0.685
The shared sites:
1 0.492 0.042 0.545
2 0.591 0.514 0.610
3 0.344 0.204 0.391
4 0.910 0.130 0.446
5 0.075 0.548 0.530
6 0.001 0.023 0.629
7 0.030 0.771 0.349
8 0.048 0.372 0.250

Each line gives the elements on the shared sites in that order, the space group before relaxing if it isn't P1, the number of arrangements that symmetry makes the same as this one, the relaxed volume in Å³/atom, and the energy in meV per atom above the lowest state of K2Na2Ca10Ag3HgCl28 that the search found. These are the 100 lowest of the 1680, in no order.

K Ag Na Hg Ag Ag Na K, ×1, 26.41, +5.4, left the framework
Hg K Na Na Ag Ag Ag K, ×1, 26.17, +4.3, left the framework
Ag K Na Ag Hg Na Ag K, ×1, 26.15, +4.3, left the framework
Ag Ag Na Ag Hg K Na K, ×1, 26.04, +4.9, left the framework
Hg Ag Na K Ag Na Ag K, ×1, 26.23, +5.3, left the framework
Ag K Ag Na Hg Ag Na K, ×1, 26.09, +5.5, left the framework
Hg Ag Ag K K Ag Na Na, ×1, 26.62, +4.3, left the framework
K Na Ag Na Hg Ag Ag K, ×1, 26.34, +3.0, left the framework
Ag Hg Na Ag Ag K Na K, ×1, 26.13, +4.2, left the framework
K Na Ag Ag K Ag Na Hg, ×1, 26.29, +5.5, left the framework
Hg Ag Ag Ag K Na Na K, ×1, 26.30, +5.0, left the framework
K Na Na Ag Hg Ag Ag K, ×1, 26.40, +4.1, left the framework
Ag Hg Ag Na Ag K Na K, ×1, 26.18, +4.4, left the framework
Na Na Ag Hg Ag K Ag K, ×1, 26.20, +5.0, left the framework
Ag K Na Na Ag K Ag Hg, ×1, 26.15, +4.3, left the framework
Hg Ag Na Na K Ag Ag K, ×1, 26.30, +0.1, left the framework
Na K Ag Na Ag K Ag Hg, ×1, 26.19, +5.1, left the framework
Ag Na Na Hg Ag K Ag K, ×1, 26.16, +2.8, left the framework
Ag Na Ag K Ag Hg Na K, ×1, 26.25, +5.4, left the framework
K Hg Ag Na Na Ag Ag K, ×1, 26.17, +4.9, left the framework
Hg Ag Na Na Ag K Ag K, ×1, 26.14, +4.7, left the framework
Hg Ag Na K Ag Ag Na K, ×1, 26.33, +3.7, left the framework
Ag Ag Ag Na Hg K Na K, ×1, 26.04, +4.6, left the framework
Hg K Ag Na Ag K Ag Na, ×1, 26.22, +5.5, left the framework
Ag K Ag Na Hg Na Ag K, ×1, 26.16, +3.8, left the framework
Na Ag Na K Hg Ag Ag K, ×1, 26.37, +4.9, left the framework
Na Ag Ag K Hg Ag Na K, ×1, 26.43, +4.9, left the framework
Ag Ag Na Na Hg K Ag K, ×1, 26.09, +4.1, left the framework
Hg Ag Ag Na Ag K Na K, ×1, 26.10, +5.1, left the framework
Hg K Ag Na Ag Na Ag K, ×1, 26.23, +3.9, left the framework
Hg K Na Ag Ag Ag Na K, ×1, 26.08, +5.5, left the framework
Ag Ag Na K Hg Ag Na K, ×1, 26.35, +4.9, left the framework
Ag Hg Na K Ag Ag Na K, ×1, 26.39, +4.0, left the framework
K Na Ag Na K Ag Ag Hg, ×1, 26.27, +4.1, left the framework
Ag Na Na K Ag Hg Ag K, ×1, 26.09, +4.1, left the framework
Na Hg Ag Na Ag K Ag K, ×1, 26.17, +5.4, left the framework
K Ag Na Hg K Ag Ag Na, ×1, 26.47, +4.6, left the framework
Hg Ag Ag Na K Ag Na K, ×1, 26.31, +0.5, left the framework
Ag K Ag Na Ag K Na Hg, ×1, 26.16, +5.1, left the framework
Ag Hg Na Na Ag K Ag K, ×1, 26.18, +4.0, left the framework
K Na Ag Ag Hg Ag Na K, ×1, 26.30, +4.5, left the framework
Hg Ag Na Ag K Na Ag K, ×1, 26.32, +4.5, left the framework
Ag Hg Na K Ag Na Ag K, ×1, 26.03, +5.1, left the framework
Na Hg Na Ag Ag K Ag K, ×1, 26.18, +5.1, left the framework
K Na Na Ag K Ag Ag Hg, ×1, 26.28, +5.5, left the framework
Hg Ag Ag Na K Na Ag K, ×1, 26.33, +3.4, left the framework
Ag K Ag Hg Na Na Ag K, ×1, 26.34, +3.6
K Na Ag Ag Hg Na Ag K, ×1, 26.40, +4.4, left the framework
Hg Ag Na K K Ag Ag Na, ×1, 26.58, +4.7, left the framework
Hg Ag Na Ag K Ag Na K, ×1, 26.27, +1.2, left the framework
Ag K Na Na Hg Ag Ag K, ×1, 26.16, +5.1, left the framework
Hg K Ag Na Ag Ag Na K, ×1, 26.13, +4.7, left the framework
Hg K Na Ag Ag Na Ag K, ×1, 26.17, +4.8, left the framework
Hg Ag Na Ag Ag K Na K, ×1, 26.10, +5.0, left the framework
K Ag Ag Na Hg Na Ag K, ×1, 26.34, +3.4, left the framework
Ag K Na Ag Ag Hg Na K, ×1, 26.15, +4.8, left the framework
Na K Ag Hg Ag Na Ag K, ×1, 26.25, +5.1
Hg Na Ag Ag K Na Ag K, ×1, 26.33, +4.4, left the framework
K Ag Na K Hg Ag Ag Na, ×1, 26.63, +4.9, left the framework
K Ag Na Ag Hg Ag Na K, ×1, 26.21, +1.9, left the framework
K Ag Na Na K Ag Ag Hg, ×1, 26.30, +3.1, left the framework
Ag K Na Hg Ag Na Ag K, ×1, 26.24, +3.4, left the framework
Ag Hg Na Ag Na K Ag K, ×1, 26.18, +5.2, left the framework
Ag Ag Na Hg Ag K Na K, ×1, 26.10, +5.2, left the framework
K Ag Ag Na Na Hg Ag K, ×1, 26.17, +5.3, left the framework
Ag Ag Ag Na K Hg Na K, ×1, 26.04, +4.4, left the framework
K Hg Na Ag Ag Ag Na K, ×1, 25.99, +5.3, left the framework
Ag Na Ag Na Hg K Ag K, ×1, 26.12, +3.6, left the framework
K Ag Na Hg Na Ag Ag K, ×1, 26.32, +4.5, left the framework
Hg Na Na K Ag Ag Ag K, ×1, 26.31, +5.2, left the framework
Ag Ag Na Ag K Hg Na K, ×1, 26.05, +4.7, left the framework
Hg Ag Na K Na Ag Ag K, ×1, 26.39, +2.9, left the framework
K Na Na Hg Ag Ag Ag K, ×1, 26.45, +5.5, left the framework
K Hg Ag Na Ag Ag Na K, ×1, 26.04, +4.3, left the framework
Ag Na Na Ag Hg K Ag K, ×1, 26.13, +4.1, left the framework
K Ag Ag Na Hg Ag Na K, ×1, 26.26, +1.1, left the framework
Hg Na Ag Ag K Ag Na K, ×1, 26.25, +4.3, left the framework
K Ag Na Ag Hg Na Ag K, ×1, 26.39, +4.7, left the framework
Ag K Ag Na Ag Hg Na K, ×1, 26.22, +4.2, left the framework
Ag K Ag Na Na K Ag Hg, ×1, 26.16, +4.3, left the framework
K Ag Na Ag K Ag Na Hg, ×1, 26.29, +4.0, left the framework
K Ag Ag Na K Na Ag Hg, ×1, 26.29, +5.0, left the framework
Na K Ag Na Ag Hg Ag K, ×1, 26.21, +5.2, left the framework
Ag K Na Na Ag Hg Ag K, ×1, 26.21, +4.1, left the framework
Hg Na Na Ag K Ag Ag K, ×1, 26.27, +3.6, left the framework
K Ag Na Na Hg Ag Ag K, ×1, 26.33, +0.8, left the framework
Ag Na Ag Ag Hg K Na K, ×1, 26.09, +4.7, left the framework
K Hg Na Na Ag Ag Ag K, ×1, 26.08, +3.9, left the framework
Hg Na Na Ag Ag K Ag K, ×1, 26.15, +3.8, left the framework
Hg Ag Ag K Na Ag Na K, ×1, 26.43, +3.8, left the framework
Na Ag Ag Na K Hg Ag K, ×1, 26.13, +5.1, left the framework
Ag Ag Na Na K Hg Ag K, ×1, 26.06, +3.9, left the framework
Hg Na Ag Na Ag K Ag K, ×1, 26.15, +3.2, left the framework
Na Ag Na Hg K Ag Ag K, ×1, 26.28, +4.9, left the framework
Ag K Na Ag Na K Ag Hg, ×1, 26.14, +5.4, left the framework
K Ag Ag Na K Ag Na Hg, ×1, 26.30, +3.1, left the framework
Ag Ag Na K Ag Hg Na K, ×1, 26.15, +4.0, left the framework
Ag K Na Hg Ag K Ag Na, ×1, 26.29, +5.2, left the framework
K Ag Ag K Hg Ag Na Na, ×1, 26.65, +4.9, left the framework
Hg Na Ag Na K Ag Ag K, ×1, 26.31, +2.6, left the framework

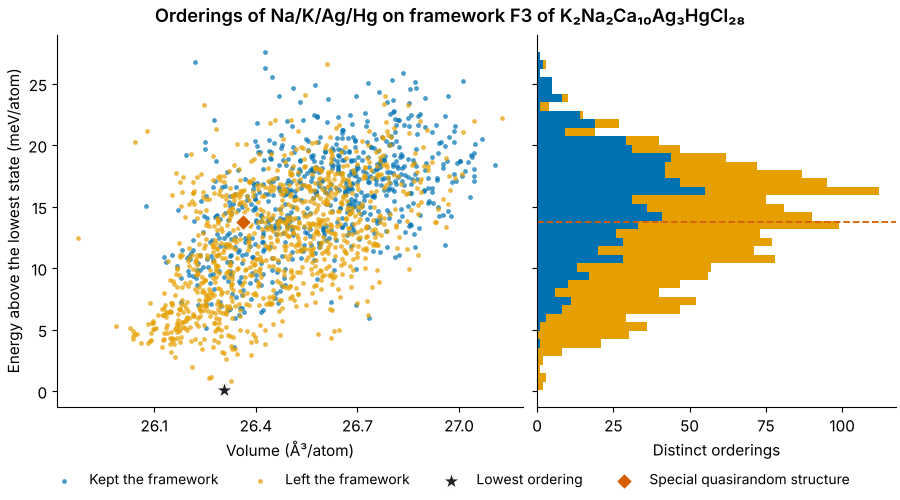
The 1,680 distinct orderings of Na/K/Ag/Hg in the 46-atom cell of framework F3 lie from +0.1 to +27.6 meV/atom once relaxed. The special quasirandom structure lies at +13.7. The mean over all arrangements is +13.6. In 1,012 the atoms left the framework.
